# Absorption with the atoms in motion: Cs8Na8LiGaCuAgCl20, polymorph F2

The nominal charges in Cs8Na8LiGaCuAgCl20 are Cs +1, Na +1, Li +1, Ga +1, Cu +1, Ag +1 and Cl -1.

## Absorption with the atoms in motion, of Cs8Na8LiGaCuAgCl20 in polymorph F2

Structure: F1-1 (P1), 40 atoms, which stands for 95% of the polymorph's weight at 300 K; these results are for that ordering alone

Displacing a supercell's atoms lets light drive transitions that the static crystal forbids, by momentum or by symmetry, and it shifts and smears the allowed ones. So the independent-particle spectrum of the main supercell of 80 atoms, from the calculation of the gap against temperature, is compared at rest and as displaced for 300 K. Each is VASP's, in r²SCAN+rVV10 at the held density, on a 2×2×2 mesh of 4 distinct wave vectors, with Gaussians of 0.1 eV. It is used up to 6.22 eV, within which the empty bands cover every transition. The density comes from one wave vector and the mesh need not have the crystal's symmetry, so directions that should be alike can differ a little.

### At rest

The least gap on the mesh is 3.0720 eV. VASP printed these diagonal components:

```
  frequency dependent IMAGINARY DIELECTRIC FUNCTION (independent particle, no local field effects) density-density
     E(ev)      X         Y         Z
    2.500000    0.000000    0.000000    0.000000
    2.600000    0.000000    0.000000    0.000000
    2.700000    0.000000    0.000000    0.000000
    2.800000    0.000006    0.000001    0.000001
    2.900000    0.000567    0.000155    0.000128
    3.000000    0.009456    0.003552    0.002670
    3.100000    0.038833    0.017777    0.012677
    3.200000    0.061154    0.024048    0.016751
    3.300000    0.030626    0.015978    0.008394
    3.400000    0.023903    0.035866    0.015411
    3.500000    0.171140    0.256030    0.085785
    3.600000    0.304977    0.503103    0.166867
    3.700000    0.325372    0.346038    0.132864
    3.800000    0.386002    0.215158    0.165393
    3.900000    0.486799    0.846446    0.838725
    4.000000    0.547332    1.369675    1.508658
    4.100000    0.317773    0.618295    0.782415
    4.200000    0.467429    0.343642    0.293708
    4.300000    0.541498    0.727029    0.786201
    4.400000    0.332078    0.917095    1.176758
    4.500000    0.275365    0.369933    0.480410
    4.600000    0.804560    0.458317    0.380151
    4.700000    0.918061    0.565261    0.550949
    4.800000    0.546371    0.513649    0.659877
    4.900000    0.300204    0.335100    0.463264
    5.000000    0.395265    0.192867    0.265978
    5.100000    0.835578    0.405714    0.437710
    5.200000    0.775554    0.752512    0.700618
    5.300000    0.589701    0.525063    0.447034
    5.400000    0.545541    0.429989    0.379118
    5.500000    0.415321    0.493402    0.466778
    5.600000    0.374482    0.445020    0.440836
    5.700000    0.427783    0.451091    0.464880
    5.800000    0.613319    0.569529    0.569833
    5.900000    0.736598    0.572680    0.710307
    6.000000    0.757147    0.668259    0.810503
    6.100000    0.734748    0.682565    0.863010
    6.200000    0.768190    0.685064    0.832441
```

### At 300 K, pattern 1, forward

The least gap on the mesh is 2.8222 eV. VASP printed these diagonal components:

```
  frequency dependent IMAGINARY DIELECTRIC FUNCTION (independent particle, no local field effects) density-density
     E(ev)      X         Y         Z
    2.500000    0.000000    0.000000    0.000000
    2.600000    0.000045    0.000039    0.000001
    2.700000    0.001554    0.001350    0.000056
    2.800000    0.007986    0.006943    0.000477
    2.900000    0.013083    0.006910    0.002304
    3.000000    0.029173    0.007449    0.006767
    3.100000    0.024563    0.028127    0.009140
    3.200000    0.019242    0.057777    0.021987
    3.300000    0.054626    0.100727    0.056649
    3.400000    0.182119    0.262427    0.084396
    3.500000    0.235490    0.236698    0.084014
    3.600000    0.122835    0.243822    0.097920
    3.700000    0.108262    0.348502    0.243535
    3.800000    0.304709    0.670818    0.708001
    3.900000    0.407009    0.742668    0.810583
    4.000000    0.250299    0.876449    0.244888
    4.100000    0.281094    1.272236    0.482180
    4.200000    0.357023    0.693726    1.468521
    4.300000    0.353755    0.602172    1.318740
    4.400000    0.200519    0.326152    0.470627
    4.500000    0.266001    0.204567    0.155482
    4.600000    0.803307    0.560263    0.258877
    4.700000    1.095313    0.727501    0.426635
    4.800000    0.861119    0.414581    0.424789
    4.900000    0.756694    0.303775    0.378863
    5.000000    0.631432    0.434569    0.430938
    5.100000    0.650540    0.509658    0.759171
    5.200000    0.690931    0.553237    0.924924
    5.300000    0.654613    0.633392    0.641016
    5.400000    0.543978    0.627007    0.548558
    5.500000    0.509182    0.588628    0.538007
    5.600000    0.556413    0.536660    0.588182
    5.700000    0.575606    0.567397    0.603371
    5.800000    0.650583    0.625189    0.603498
    5.900000    0.740668    0.679928    0.659338
    6.000000    0.748465    0.734294    0.721061
    6.100000    0.754632    0.759193    0.766147
    6.200000    0.788350    0.846675    0.712536
```

### At 300 K, pattern 1, reversed

The least gap on the mesh is 2.7645 eV. VASP printed these diagonal components:

```
  frequency dependent IMAGINARY DIELECTRIC FUNCTION (independent particle, no local field effects) density-density
     E(ev)      X         Y         Z
    2.500000    0.000032    0.000014    0.000002
    2.600000    0.002513    0.001093    0.000125
    2.700000    0.027989    0.011753    0.001475
    2.800000    0.046133    0.017734    0.002803
    2.900000    0.018706    0.005081    0.001754
    3.000000    0.023200    0.004005    0.002862
    3.100000    0.044074    0.014312    0.004716
    3.200000    0.054660    0.034365    0.014064
    3.300000    0.112903    0.112137    0.078135
    3.400000    0.204030    0.271918    0.166353
    3.500000    0.232333    0.223527    0.141587
    3.600000    0.654459    0.469161    0.601713
    3.700000    0.692239    0.614697    0.915845
    3.800000    0.268895    0.297434    0.277549
    3.900000    0.286355    0.404543    0.309751
    4.000000    0.305501    0.765477    0.679076
    4.100000    0.433690    0.767403    0.604594
    4.200000    0.577383    0.698208    0.487370
    4.300000    0.553390    0.716077    0.588342
    4.400000    0.603782    0.957539    0.869362
    4.500000    0.651531    0.684329    0.764825
    4.600000    0.690436    0.471268    0.604791
    4.700000    0.482903    0.454162    0.647639
    4.800000    0.317789    0.357426    0.485512
    4.900000    0.343004    0.272972    0.397570
    5.000000    0.411802    0.340856    0.414369
    5.100000    0.549944    0.443702    0.431155
    5.200000    0.563313    0.414200    0.491601
    5.300000    0.494061    0.407683    0.503959
    5.400000    0.416512    0.438776    0.432986
    5.500000    0.492279    0.450330    0.455500
    5.600000    0.609626    0.462266    0.496287
    5.700000    0.742234    0.506121    0.567298
    5.800000    0.776555    0.554546    0.694591
    5.900000    0.745728    0.620772    0.804534
    6.000000    0.776153    0.697737    0.850426
    6.100000    0.861728    0.755694    0.935750
    6.200000    0.869949    0.821542    0.919022
```

### At 300 K, pattern 2, forward

The least gap on the mesh is 2.9210 eV. VASP printed these diagonal components:

```
  frequency dependent IMAGINARY DIELECTRIC FUNCTION (independent particle, no local field effects) density-density
     E(ev)      X         Y         Z
    2.500000    0.000000    0.000000    0.000000
    2.600000    0.000000    0.000000    0.000000
    2.700000    0.000073    0.000009    0.000023
    2.800000    0.002877    0.000418    0.001007
    2.900000    0.018721    0.004102    0.007296
    3.000000    0.026179    0.014688    0.010433
    3.100000    0.017169    0.023785    0.007458
    3.200000    0.022655    0.026781    0.012399
    3.300000    0.041707    0.044129    0.082769
    3.400000    0.099357    0.157622    0.331490
    3.500000    0.278892    0.292359    0.484843
    3.600000    0.413965    0.269163    0.520894
    3.700000    0.331423    0.294660    0.909258
    3.800000    0.233105    0.333085    0.875554
    3.900000    0.314155    0.325900    0.677741
    4.000000    0.374064    0.450437    0.792304
    4.100000    0.191870    0.720828    0.543610
    4.200000    0.296557    0.901054    0.466892
    4.300000    0.461044    0.708685    0.306537
    4.400000    0.392159    0.492110    0.221265
    4.500000    0.442137    0.485656    0.367286
    4.600000    0.861173    0.733910    0.627784
    4.700000    1.170002    0.616822    0.598701
    4.800000    0.823585    0.421531    0.490033
    4.900000    0.641722    0.463430    0.511592
    5.000000    0.616312    0.587078    0.638519
    5.100000    0.613161    0.599952    0.566835
    5.200000    0.654466    0.489994    0.416983
    5.300000    0.765066    0.521736    0.368557
    5.400000    0.693862    0.471445    0.369666
    5.500000    0.596076    0.478334    0.444560
    5.600000    0.565561    0.473538    0.497435
    5.700000    0.582296    0.487000    0.552094
    5.800000    0.672809    0.592590    0.668527
    5.900000    0.833718    0.693070    0.762022
    6.000000    0.968821    0.744727    0.791119
    6.100000    0.912463    0.749636    0.775746
    6.200000    0.838200    0.778838    0.758244
```

### At 300 K, pattern 2, reversed

The least gap on the mesh is 2.6637 eV. VASP printed these diagonal components:

```
  frequency dependent IMAGINARY DIELECTRIC FUNCTION (independent particle, no local field effects) density-density
     E(ev)      X         Y         Z
    2.500000    0.000186    0.000057    0.000070
    2.600000    0.002876    0.000676    0.001048
    2.700000    0.010799    0.001836    0.004141
    2.800000    0.013727    0.003370    0.007214
    2.900000    0.009443    0.006555    0.006129
    3.000000    0.035937    0.036219    0.014228
    3.100000    0.124576    0.123763    0.048654
    3.200000    0.133748    0.143514    0.056888
    3.300000    0.141150    0.141897    0.041634
    3.400000    0.184566    0.171987    0.053723
    3.500000    0.126438    0.131721    0.052003
    3.600000    0.071786    0.125262    0.087744
    3.700000    0.147001    0.736724    0.362229
    3.800000    0.472796    1.550659    0.705606
    3.900000    0.642834    1.466052    0.505985
    4.000000    0.450740    0.860604    0.260487
    4.100000    0.492641    0.239107    0.354060
    4.200000    0.694524    0.233213    0.600153
    4.300000    0.406187    0.349090    0.764215
    4.400000    0.574204    0.484175    0.993315
    4.500000    0.759962    0.534890    0.782659
    4.600000    0.601626    0.425036    0.698014
    4.700000    0.644885    0.452472    0.616040
    4.800000    0.440126    0.517669    0.456177
    4.900000    0.365516    0.469652    0.537352
    5.000000    0.331634    0.364793    0.484763
    5.100000    0.320704    0.351599    0.398670
    5.200000    0.415117    0.526641    0.507512
    5.300000    0.487527    0.634897    0.617282
    5.400000    0.489356    0.520908    0.548554
    5.500000    0.508965    0.478994    0.568835
    5.600000    0.552070    0.527734    0.638926
    5.700000    0.615778    0.571281    0.668863
    5.800000    0.693547    0.645081    0.705483
    5.900000    0.685222    0.729651    0.746383
    6.000000    0.635088    0.774592    0.753506
    6.100000    0.667952    0.745156    0.756795
    6.200000    0.804801    0.829414    0.811381
```

### The onset and the weight

VASP's data file has the same curves more finely. Averaged over the three directions, over steps of 0.02 eV, and over each pair of arrangements, they are:

```
E (eV), at rest, pattern 1, pattern 2
2.50 0.0000 0.0000 0.0001
2.52 0.0000 0.0000 0.0001
2.54 0.0000 0.0001 0.0002
2.56 0.0000 0.0001 0.0003
2.58 0.0000 0.0003 0.0005
2.60 0.0000 0.0006 0.0008
2.62 0.0000 0.0012 0.0011
2.64 0.0000 0.0021 0.0015
2.66 0.0000 0.0035 0.0019
2.68 0.0000 0.0053 0.0024
2.70 0.0000 0.0074 0.0028
2.72 0.0000 0.0096 0.0033
2.74 0.0000 0.0116 0.0036
2.76 0.0000 0.0131 0.0040
2.78 0.0000 0.0137 0.0044
2.80 0.0000 0.0136 0.0048
2.82 0.0000 0.0128 0.0052
2.84 0.0000 0.0115 0.0058
2.86 0.0000 0.0100 0.0065
2.88 0.0001 0.0088 0.0075
2.90 0.0003 0.0080 0.0087
2.92 0.0006 0.0078 0.0103
2.94 0.0011 0.0082 0.0123
2.96 0.0020 0.0092 0.0149
2.98 0.0033 0.0106 0.0184
3.00 0.0053 0.0123 0.0230
3.02 0.0078 0.0140 0.0289
3.04 0.0110 0.0157 0.0358
3.06 0.0148 0.0174 0.0433
3.08 0.0189 0.0191 0.0508
3.10 0.0231 0.0208 0.0575
3.12 0.0270 0.0228 0.0626
3.14 0.0303 0.0250 0.0658
3.16 0.0328 0.0275 0.0672
3.18 0.0340 0.0303 0.0670
3.20 0.0339 0.0338 0.0660
3.22 0.0325 0.0384 0.0650
3.24 0.0299 0.0449 0.0652
3.26 0.0263 0.0545 0.0676
3.28 0.0223 0.0681 0.0731
3.30 0.0184 0.0861 0.0825
3.32 0.0151 0.1083 0.0956
3.34 0.0132 0.1332 0.1119
3.36 0.0135 0.1580 0.1301
3.38 0.0172 0.1795 0.1487
3.40 0.0254 0.1947 0.1663
3.42 0.0398 0.2021 0.1821
3.44 0.0615 0.2022 0.1960
3.46 0.0913 0.1977 0.2081
3.48 0.1285 0.1929 0.2186
3.50 0.1711 0.1929 0.2276
3.52 0.2153 0.2024 0.2344
3.54 0.2566 0.2248 0.2386
3.56 0.2903 0.2611 0.2408
3.58 0.3133 0.3095 0.2429
3.60 0.3243 0.3649 0.2487
3.62 0.3243 0.4195 0.2629
3.64 0.3157 0.4643 0.2905
3.66 0.3017 0.4919 0.3342
3.68 0.2850 0.4986 0.3935
3.70 0.2682 0.4864 0.4637
3.72 0.2528 0.4622 0.5367
3.74 0.2408 0.4359 0.6027
3.76 0.2346 0.4172 0.6532
3.78 0.2381 0.4122 0.6835
3.80 0.2569 0.4219 0.6942
3.82 0.2970 0.4422 0.6902
3.84 0.3642 0.4655 0.6791
3.86 0.4606 0.4842 0.6678
3.88 0.5836 0.4934 0.6600
3.90 0.7242 0.4932 0.6554
3.92 0.8678 0.4877 0.6499
3.94 0.9965 0.4836 0.6378
3.96 1.0928 0.4865 0.6141
3.98 1.1426 0.4992 0.5775
4.00 1.1385 0.5206 0.5313
4.02 1.0810 0.5471 0.4829
4.04 0.9788 0.5745 0.4418
4.06 0.8475 0.5995 0.4163
4.08 0.7064 0.6211 0.4109
4.10 0.5744 0.6401 0.4245
4.12 0.4668 0.6579 0.4514
4.14 0.3927 0.6752 0.4826
4.16 0.3544 0.6914 0.5095
4.18 0.3487 0.7048 0.5263
4.20 0.3695 0.7133 0.5315
4.22 0.4101 0.7160 0.5272
4.24 0.4652 0.7133 0.5179
4.26 0.5314 0.7070 0.5083
4.28 0.6059 0.6986 0.5016
4.30 0.6847 0.6886 0.4996
4.32 0.7603 0.6758 0.5019
4.34 0.8215 0.6582 0.5073
4.36 0.8553 0.6346 0.5141
4.38 0.8514 0.6049 0.5207
4.40 0.8064 0.5713 0.5261
4.42 0.7261 0.5371 0.5307
4.44 0.6249 0.5059 0.5354
4.46 0.5216 0.4806 0.5415
4.48 0.4345 0.4632 0.5502
4.50 0.3776 0.4551 0.5623
4.52 0.3575 0.4572 0.5780
4.54 0.3734 0.4703 0.5965
4.56 0.4183 0.4940 0.6170
4.58 0.4806 0.5268 0.6378
4.60 0.5472 0.5648 0.6578
4.62 0.6061 0.6023 0.6752
4.64 0.6492 0.6327 0.6885
4.66 0.6738 0.6504 0.6955
4.68 0.6818 0.6523 0.6941
4.70 0.6776 0.6382 0.6825
4.72 0.6661 0.6115 0.6602
4.74 0.6498 0.5772 0.6291
4.76 0.6295 0.5408 0.5928
4.78 0.6042 0.5066 0.5566
4.80 0.5729 0.4772 0.5254
4.82 0.5359 0.4537 0.5031
4.84 0.4944 0.4358 0.4910
4.86 0.4507 0.4227 0.4882
4.88 0.4073 0.4139 0.4917
4.90 0.3665 0.4091 0.4982
4.92 0.3306 0.4080 0.5044
4.94 0.3019 0.4109 0.5083
4.96 0.2829 0.4179 0.5093
4.98 0.2767 0.4290 0.5075
5.00 0.2858 0.4443 0.5038
5.02 0.3120 0.4633 0.4989
5.04 0.3557 0.4855 0.4932
5.06 0.4147 0.5096 0.4871
5.08 0.4848 0.5342 0.4809
5.10 0.5595 0.5572 0.4753
5.12 0.6309 0.5769 0.4715
5.14 0.6908 0.5920 0.4713
5.16 0.7319 0.6018 0.4760
5.18 0.7492 0.6063 0.4864
5.20 0.7415 0.6061 0.5020
5.22 0.7117 0.6018 0.5206
5.24 0.6664 0.5941 0.5393
5.26 0.6144 0.5834 0.5546
5.28 0.5639 0.5703 0.5637
5.30 0.5213 0.5558 0.5654
5.32 0.4895 0.5408 0.5601
5.34 0.4688 0.5268 0.5499
5.36 0.4572 0.5151 0.5375
5.38 0.4523 0.5066 0.5255
5.40 0.4517 0.5015 0.5159
5.42 0.4533 0.4994 0.5096
5.44 0.4558 0.4994 0.5067
5.46 0.4580 0.5007 0.5067
5.48 0.4591 0.5028 0.5089
5.50 0.4583 0.5057 0.5127
5.52 0.4551 0.5097 0.5176
5.54 0.4490 0.5153 0.5233
5.56 0.4403 0.5226 0.5296
5.58 0.4301 0.5315 0.5361
5.60 0.4203 0.5416 0.5425
5.62 0.4131 0.5523 0.5489
5.64 0.4110 0.5630 0.5552
5.66 0.4159 0.5735 0.5620
5.68 0.4284 0.5837 0.5699
5.70 0.4483 0.5937 0.5797
5.72 0.4737 0.6038 0.5920
5.74 0.5023 0.6145 0.6070
5.76 0.5316 0.6259 0.6244
5.78 0.5593 0.6380 0.6434
5.80 0.5840 0.6508 0.6630
5.82 0.6053 0.6638 0.6819
5.84 0.6237 0.6764 0.6994
5.86 0.6404 0.6881 0.7151
5.88 0.6566 0.6988 0.7291
5.90 0.6732 0.7085 0.7416
5.92 0.6903 0.7175 0.7527
5.94 0.7072 0.7262 0.7624
5.96 0.7226 0.7352 0.7701
5.98 0.7354 0.7447 0.7753
6.00 0.7451 0.7547 0.7778
6.02 0.7518 0.7653 0.7776
6.04 0.7560 0.7761 0.7753
6.06 0.7585 0.7867 0.7721
6.08 0.7598 0.7967 0.7693
6.10 0.7600 0.8054 0.7681
6.12 0.7595 0.8126 0.7696
6.14 0.7586 0.8180 0.7740
6.16 0.7581 0.8218 0.7815
6.18 0.7589 0.8244 0.7916
6.20 0.7621 0.8263 0.8036
```

Each is summed from zero, a row standing for 0.01 eV on either side, and the table gives the photon energy by which the area reaches each value. Areas are used since the mesh leaves spikes in the curve itself.

| Area under ε₂ from zero (eV) | Reached at rest by (eV) | At 300 K, pattern 1 (eV) | At 300 K, pattern 2 (eV) | Shift (meV) |
| --- | --- | --- | --- | --- |
| 0.01 | 3.430 | 3.253 | 3.153 | −227 ± 50 |
| 0.03 | 3.555 | 3.413 | 3.386 | −156 ± 13 |
| 0.1 | 3.805 | 3.662 | 3.679 | −135 ± 8 |
| 0.3 | 4.055 | 4.073 | 4.002 | −17 ± 36 |
| 1 | 5.335 | 5.317 | 5.317 | −18 ± 1 |

The area in each window, in eV, shows how the motion changes the absorption there.

| Window (eV) | At rest | At 300 K |
| --- | --- | --- |
| 2.5 to 3.0 | 0.0002 | 0.0031 ± 0.0004 |
| 3.0 to 3.5 | 0.0171 | 0.0467 ± 0.0029 |
| 3.5 to 4.0 | 0.2260 | 0.2290 ± 0.0177 |
| 4.0 to 4.5 | 0.3196 | 0.2807 ± 0.0306 |
| 4.5 to 5.0 | 0.2473 | 0.2717 ± 0.0187 |
| 5.0 to 5.5 | 0.2653 | 0.2632 ± 0.0069 |
| 5.5 to 6.0 | 0.2724 | 0.3148 ± 0.0026 |

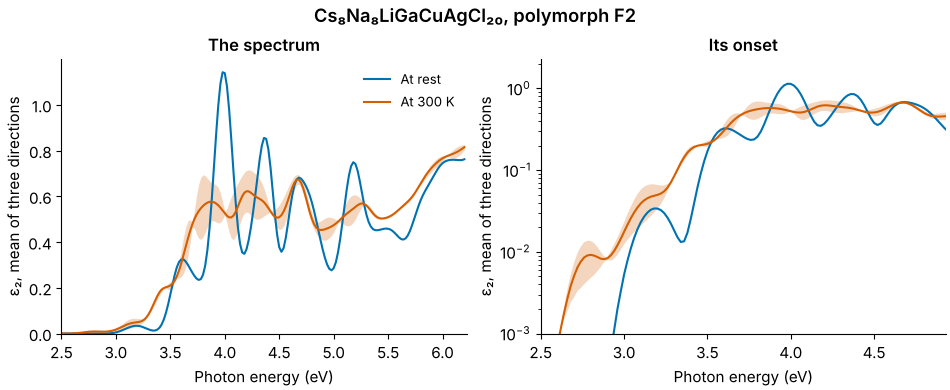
The imaginary part of the permittivity in a supercell of 80 atoms, at rest and displaced as at 300 K, on a linear and a logarithmic scale. The shading spans the two pairs of arrangements. Both curves have the same Gaussian smearing of 0.1 eV.

### Limits

The mesh's least gap at rest is 3.07 eV, against 3.08 eV at the wave vectors where the gap's shift is followed. A mesh this coarse can leave false peaks in either curve, and no finer one was tried.

The smallest areas can follow the smearing's tail and each arrangement's outermost levels, whose least gaps on the mesh are 2.82, 2.76, 2.92 and 2.66 eV. Those depend on the supercell's size, so these shifts aren't the gap's.

Electrons and holes don't interact, the gap is that of r²SCAN+rVV10, and spin–orbit coupling, thermal expansion and polar waves longer than the supercell are left out.

The bars are half the difference between two pairs of arrangements, and at least one in the last digit. They cover sampling alone, and two pairs can agree by chance.

The displacements are those of PET-MAD's harmonic phonons, and DFT's restoring work on them is 1.17 times the harmonic one.

### Wall time and hardware

VASP, r²SCAN+rVV10, self-consistent density and optical spectrum of a supercell of 80 atoms: 13 min of wall time in one run, on 60 virtual x86-64 CPUs of shared hosts, with one rank on each or on every other one
VASP, r²SCAN+rVV10, self-consistent density and optical spectrum of a supercell of 80 atoms: a median of 47.5 min of wall time each (40 to 125 over 4 runs, to the nearest minute), on 16 virtual x86-64 CPUs of shared hosts
